# Inelastic neutron scattering: Lu2Cr3I12F3, polymorph S1

The nominal charges in Lu2Cr3I12F3 are Lu +3, Cr +3, I -1 and F -1.

The phonons here are calculated in the learned interatomic potential that was used for the structure search.

A neutron that creates a phonon loses that phonon's energy, so the scattering at each momentum transfer Q maps the spectrum. For one mode of angular frequency ω and eigenvector e, the strength is |Σ b·exp(−Q·U·Q/2)·(Q·e)/√m|²·(n + 1)·ħ/(2ω). Σ runs over the primitive cell's N atoms, b is the natural element's coherent scattering length in pymatgen's table, U the atom's mean square displacement, m its mass and n the mode's occupation. The dynamical matrix is taken at Q with the atoms' positions in its phases, so e already holds the phase factor through which the atoms interfere. S(Q, E) is the sum of the strengths in an energy bin, averaged over the directions of Q, and divided by N and by the bin's width. Modes under 0.1 THz are left out.

## Polymorph S1

The phonons are the learned potential's, from a supercell of 1200 atoms. In each of 40 shells of Q, 0.25 1/Å thick, 100 vectors were drawn at random. The table gives S(Q, E) in thousandths of fm² per meV and atom, averaged over ranges of Q in 1/Å. Empty rows are skipped. Below the optical modes the scattering comes from few of the vectors, and is the least sure. Warming fills the low modes, but its thermal factor also weakens every one-phonon line, so the warm spectrum can lie under the cold one at high energies.

| Energy (meV) | 20 K, Q 0 to 2 | 20 K, Q 2 to 4 | 20 K, Q 4 to 6 | 20 K, Q 6 to 8 | 20 K, Q 8 to 10 | 300 K, Q 2 to 10 |
| --- | --- | --- | --- | --- | --- | --- |
| 0.0 to 1.5 | 4.7 | 22.0 | 84.2 | 138.0 | 264.1 | 459.5 |
| 1.5 to 3.0 | 6.2 | 66.0 | 166.3 | 290.7 | 448.2 | 706.2 |
| 3.0 to 4.4 | 5.8 | 69.9 | 152.5 | 294.1 | 442.9 | 529.7 |
| 4.4 to 5.9 | 4.5 | 43.6 | 104.8 | 193.5 | 299.6 | 269.4 |
| 5.9 to 7.4 | 4.6 | 38.8 | 92.9 | 176.0 | 258.3 | 200.6 |
| 7.4 to 8.9 | 3.3 | 31.1 | 78.8 | 137.8 | 204.6 | 145.0 |
| 8.9 to 10.4 | 1.6 | 15.1 | 37.7 | 73.7 | 105.7 | 65.9 |
| 10.4 to 11.9 | 2.0 | 20.1 | 50.4 | 97.2 | 138.2 | 77.2 |
| 11.9 to 13.3 | 2.2 | 17.3 | 45.4 | 79.6 | 117.4 | 60.0 |
| 13.3 to 14.8 | 5.2 | 38.9 | 97.4 | 174.9 | 253.5 | 114.2 |
| 14.8 to 16.3 | 2.7 | 16.2 | 45.1 | 78.5 | 114.5 | 48.4 |
| 16.3 to 17.8 | 1.8 | 8.4 | 21.1 | 40.7 | 56.8 | 22.2 |
| 17.8 to 19.3 | 2.6 | 16.7 | 40.7 | 71.4 | 92.3 | 33.3 |
| 19.3 to 20.7 | 0.2 | 2.7 | 5.6 | 12.1 | 17.5 | 6.0 |
| 20.7 to 22.2 | 1.0 | 7.5 | 19.2 | 32.8 | 44.7 | 14.0 |
| 22.2 to 23.7 | 0.8 | 6.7 | 15.5 | 26.4 | 35.2 | 10.4 |
| 23.7 to 25.2 | 0.1 | 1.1 | 2.3 | 4.4 | 4.7 | 1.6 |
| 26.7 to 28.2 | 0.8 | 3.9 | 10.0 | 17.8 | 28.5 | 10.4 |
| 28.2 to 29.6 | 1.1 | 4.7 | 12.9 | 23.7 | 38.2 | 13.5 |
| 29.6 to 31.1 | 1.0 | 4.9 | 13.0 | 23.6 | 37.6 | 13.3 |
| 31.1 to 32.6 | 0.4 | 2.3 | 6.0 | 11.1 | 17.0 | 5.9 |
| 32.6 to 34.1 | 0.1 | 0.4 | 1.1 | 1.6 | 2.6 | 0.9 |
| 38.5 to 40.0 | 0.8 | 6.3 | 13.7 | 25.8 | 36.9 | 7.7 |
| 40.0 to 41.5 | 0.4 | 2.3 | 6.2 | 9.7 | 13.3 | 2.9 |
| 41.5 to 43.0 | 0.3 | 3.4 | 9.2 | 14.1 | 20.3 | 4.8 |
| 43.0 to 44.5 | 1.5 | 11.8 | 29.8 | 49.1 | 73.3 | 17.2 |
| 44.5 to 45.9 | 0.2 | 1.2 | 3.8 | 6.9 | 9.1 | 2.2 |
| 45.9 to 47.4 | 0.2 | 1.4 | 4.2 | 6.1 | 7.5 | 2.2 |
| 47.4 to 48.9 | 0.2 | 0.9 | 2.3 | 5.0 | 7.1 | 1.6 |
| 48.9 to 50.4 | 0.2 | 1.0 | 2.5 | 4.0 | 5.2 | 1.4 |
| 50.4 to 51.9 | 0.2 | 1.1 | 2.5 | 4.8 | 6.4 | 1.5 |
| 51.9 to 53.4 | 0.2 | 0.8 | 3.0 | 4.2 | 5.7 | 1.4 |
| 53.4 to 54.8 | 1.4 | 5.1 | 14.8 | 25.1 | 37.2 | 7.7 |
| 54.8 to 56.3 | 0.6 | 3.1 | 8.4 | 13.1 | 18.8 | 4.2 |
| 56.3 to 57.8 | 0.6 | 3.1 | 7.7 | 13.1 | 19.0 | 4.2 |

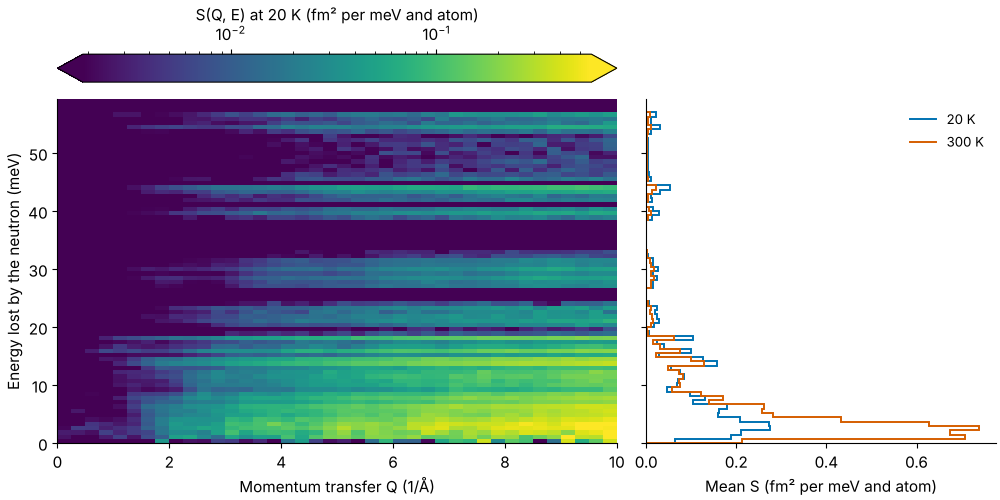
The coherent one-phonon scattering by a powder of S1 at 20 K (left, on a logarithmic scale), and its mean over Q from 2 to 10 1/Å at two temperatures (right). The speckle comes from sampling 100 vectors in each shell of Q.

These are the peaks of the mean spectrum at 20 K. A peak is a bin, 0.74 meV wide, that stands over three combined standard errors above the dip between it and any higher one. The search starts after the first bin that lies wholly above 0.1 THz, and at most the ten highest are listed.

| Energy (meV) | THz | S (fm² per meV and atom) | Standard error of S over ten batches of directions |
| --- | --- | --- | --- |
| 2.6 | 0.63 | 0.2751 | ±0.0056 |
| 6.3 | 1.52 | 0.1797 | ±0.0024 |
| 7.8 | 1.88 | 0.1295 | ±0.0015 |
| 11.5 | 2.78 | 0.0830 | ±0.0019 |
| 13.7 | 3.31 | 0.1573 | ±0.0019 |
| 15.9 | 3.85 | 0.0992 | ±0.0016 |
| 18.2 | 4.39 | 0.1037 | ±0.0017 |
| 39.6 | 9.59 | 0.0293 | ±0.0010 |
| 44.1 | 10.66 | 0.0524 | ±0.0006 |
| 54.5 | 13.17 | 0.0309 | ±0.0008 |

## Limits

As a test, six supercells were drawn from the harmonic phonons' own distribution of displacements, with zero-point motion. This is the rms force that the harmonic constants miss in them, as a share of the whole, at the first of 100, 300 and 600 K where it passes 40%. The test's supercell is smaller than the phonons', and has harmonic constants of its own. A large share need not shift an element's mean frequency much.

| T (K) | All atoms of S1 | F | Cr | I | Lu |
| --- | --- | --- | --- | --- | --- |
| 600 | 34% | 39% | 30% | 31% | 41% |

The bars cover the sampling alone. Incoherent scattering, absorption, scattering by several phonons and the modes' widths are left out, as is which Q and E an instrument can reach. For Lu in S1 41% of the rms force isn't harmonic at 600 K, so that element's motion is rough from there. No separate long-range electric term is added to the phonons, so the splitting of longitudinal from transverse optical modes is missing at Γ and rough near it. The potential has no spins, and magnetic scattering is left out.
